# The statistical mechanics of CuBPbBr7

The nominal charges in CuBPbBr7 are Cu +2, B +3, Pb +2 and Br -1. This works out the orderings within each of its polymorphs, which polymorph is lowest at each temperature, and whether it would split into other compounds. These energies come from a learned interatomic potential, not from DFT, and are for static structures at zero pressure. Heights are in meV per atom above the lowest state that the search found. A structure is given by its space group, its conventional cell in Å and degrees, and one atom of each site, with its Wyckoff position and fractional coordinates. Wave vectors and meshes refer to the primitive cell that was calculated, which isn't always the one printed. An atom's neighbours are those within 1.2 times the distance of its nearest, with each distance scaled by the two atoms' covalent radii, and any within the sum of those radii.

## Exchanges

The energy in eV to exchange two atoms and relax, from the cheapest to the dearest exchange tried:
In S1, in a cell of 40 atoms: B with Cu, 1.62 to 1.91; B with Pb, 1.12 to 6.50; Cu with Pb, 0.91 to 1.07.
In S2, in a cell of 60 atoms: B with Cu, 1.14 to 1.86; B with Pb, 1.02 to 2.49; Cu with Pb, 0.91 to 1.03.
In S3, in a cell of 40 atoms: B with Cu, 0.83 to 1.16; B with Pb, 2.55 to 6.29; Cu with Pb, 0.85 to 1.22.
In S4, in a cell of 60 atoms: B with Cu, 1.95 to 2.61; B with Pb, 1.23 to 4.43; Cu with Pb, 0.83 to 1.27.
In S5, in a cell of 60 atoms: B with Cu, 2.24 to 2.68; B with Pb, 1.13 to 4.46; Cu with Pb, 0.86 to 0.92.
In S6, in a cell of 60 atoms: B with Cu, 2.11 to 3.01; B with Pb, 1.22 to 4.30; Cu with Pb, 0.81 to 0.85.
In S7, in a cell of 60 atoms: B with Cu, 2.19 to 2.87; B with Pb, 1.14 to 4.30; Cu with Pb, 0.78 to 0.89.
In S8, in a cell of 60 atoms: B with Cu, 2.14 to 2.81; B with Pb, 1.18 to 4.39; Cu with Pb, 0.75 to 0.87.
In S9, in a cell of 60 atoms: B with Cu, 2.18 to 2.80; B with Pb, 1.29 to 4.33; Cu with Pb, 0.80 to 0.85.
In S10, in a cell of 60 atoms: B with Cu, 2.21 to 2.94; B with Pb, 1.17 to 4.35; Cu with Pb, 0.77 to 0.85.
In S11, in a cell of 60 atoms: B with Cu, 2.54 to 3.02; B with Pb, 1.13 to 4.29; Cu with Pb, 0.79 to 0.84.
In S12, in a cell of 60 atoms: B with Cu, 1.09 to 2.01; B with Pb, 0.82 to 2.60; Cu with Pb, 0.85 to 1.15.

## Competing phases

33 phases of these elements were relaxed in the same potential. They are known or predicted structures, some with an element swapped. The lowest mixture of them with the composition CuBPbBr7, by shares of the atoms, with formation energies in eV per atom:
0.4000 of BBr3 (P63/m), -0.6067
0.3000 of CuBr2 (C2/m), -0.4146
0.3000 of PbBr2 (Pnma), -0.9184
The mixture's formation energy is -0.6426 and that of the lowest state of CuBPbBr7 is -0.6144 eV per atom, so the crystal lies 28.2 meV/atom above the mixture at 0 K, without zero-point energy. At 0 K in this potential, CuBPbBr7 is unstable against decomposition into BBr3, CuBr2 and PbBr2. A competing phase that the list lacks would raise that height.

Other phases, with the space group that each started in, its formation energy in eV per atom and its height in meV per atom above that mixture's plane, which isn't unique, as the mixture has fewer phases than elements:
CuBr (I-4m2) -0.479, 0
Cu3Br4 (P-43m) -0.447, +4
PbBr2 (C2/c) -0.914, +5
PbBr2 (P63/m) -0.913, +5
Cu13Br15 (Cm) -0.434, +32
PbBr2 (R-3m) -0.881, +38
Cu2Br3 (Imm2) -0.394, +46
CuBr (I4/m) -0.426, +53
Cu2Br3 (R-3c) -0.366, +75
PbBr3 (C2/m) -0.636, +124
CuBr3 (P-1) -0.240, +142
CuBr4 (C2/m) -0.194, +169
PbBr4 (P-1) -0.467, +198
Br2 (Cmce) 0.000, +285
Br2 (Fddd) 0.056, +341
Br2 (Immm) 0.234, +519
BBr (P1) -0.342, +586
Cu (Fm-3m) 0.000, +674
Cu (P63/mmc) 0.003, +677
Cu (P63/mmc) 0.008, +681
Br2 (Pm-3m) 0.758, +1043
B (R-3m) 0.000, +1572
B (Pnnm) 0.027, +1598
B (R-3m) 0.051, +1622
B (P42/nnm) 0.135, +1707
Pb (Fm-3m) 0.000, +2185
Pb (P63/mmc) 0.005, +2190
Pb (P63/mmc) 0.009, +2194

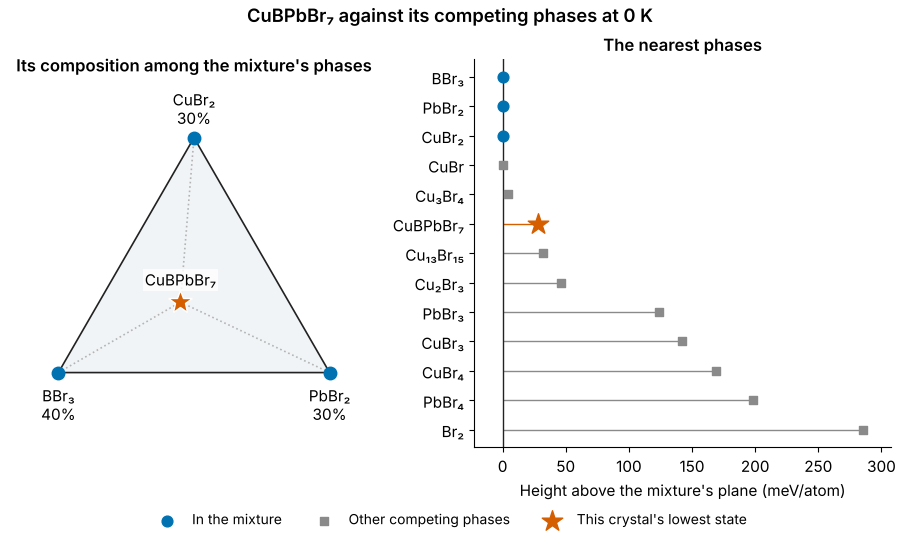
At 0 K the lowest state of CuBPbBr7 lies 28.2 meV/atom above the lowest mixture of the competing phases that were tried, which by shares of the atoms is 40% BBr3, 30% PbBr2 and 30% CuBr2. On the right, the lowest form of each nearby phase is set against a plane through the mixture's energies. With fewer phases than elements that plane isn't unique, so the other phases' heights depend on its choice.

## The polymorphs against temperature

A polymorph is one ordered structure, or one framework with all its orderings, and states of nearly the same structure count as one. Its free energy is its static energy, with the free energy of its own orderings if it has any, plus harmonic vibrations, which for a framework are interpolated between those of up to three orderings. The symmetry copies of a framework's lowest ordering don't count as entropy in it. Polymorphs don't mix: at each temperature the crystal takes the one of lowest free energy. The harmonic estimate flatters floppy frameworks, above all when hot, and knows nothing of melting. Orderings are worked out for only a few frameworks at most, so any other polymorph has no entropy of mixing, and its free energy is an upper bound.

The polymorphs in order of free energy at 300 K, with the space group (at a tolerance of its own, so it can differ from the other tables') and the volume in Å³/atom of the lowest state, and the energy in meV per atom above the products: static, and then the free energy at 100, 300, 600 and 900 K:
S4, P1, 30.47: +29.4; +28.6, +27.3, +76.9, +144.2 (soft modes, so its free energy is rough)
S13, P-1, 30.11: +30.5; +29.5, +27.9, +76.9, +143.7 (soft modes, so its free energy is rough)
S41, P1, 30.43: +31.8; +30.6, +27.9, +75.2, +140.2 (its lowest state is S33; soft modes, so its free energy is rough)
S11, P1, 30.08: +30.4; +29.5, +28.0, +77.2, +144.1 (soft modes, so its free energy is rough)
S7, P-1, 30.11: +30.3; +29.5, +28.0, +77.3, +144.3 (soft modes, so its free energy is rough)
S5, P1, 30.47: +30.1; +29.3, +28.0, +77.6, +144.9 (soft modes, so its free energy is rough)
S9, P1, 30.12: +30.4; +29.5, +28.0, +77.3, +144.3 (soft modes, so its free energy is rough)
S14, P1, 30.19: +30.9; +29.9, +28.1, +76.8, +143.3 (soft modes, so its free energy is rough)
S15, P1, 30.22: +30.9; +29.9, +28.1, +76.8, +143.3 (soft modes, so its free energy is rough)
S8, P1, 30.10: +30.4; +29.5, +28.1, +77.4, +144.5 (soft modes, so its free energy is rough)
S10, P1, 30.11: +30.4; +29.6, +28.1, +77.4, +144.4 (soft modes, so its free energy is rough)
S6, P1, 30.04: +30.2; +29.5, +28.2, +77.8, +145.1 (soft modes, so its free energy is rough)
S50, P1, 30.55: +32.6; +31.1, +28.4, +75.8, +140.9 (soft modes, so its free energy is rough)
S34, P1, 30.41: +31.9; +30.6, +28.5, +76.8, +142.9 (soft modes, so its free energy is rough)
S38, P1, 30.45: +31.9; +30.7, +28.6, +76.8, +142.7 (its lowest state is S36; soft modes, so its free energy is rough)
S35, P1, 30.44: +31.9; +30.7, +28.6, +76.9, +142.9 (soft modes, so its free energy is rough)
S39, P1, 30.46: +32.0; +30.8, +28.6, +76.9, +142.8 (soft modes, so its free energy is rough)
S49, P1, 30.59: +32.5; +31.2, +28.6, +76.4, +141.8 (soft modes, so its free energy is rough)
S51, P1, 30.60: +32.6; +31.3, +28.9, +76.9, +142.6 (soft modes, so its free energy is rough)
S61, P1, 30.62: +33.0; +31.6, +29.1, +76.7, +142.1 (soft modes, so its free energy is rough)
S60, P1, 30.65: +33.0; +31.6, +29.2, +76.9, +142.4 (soft modes, so its free energy is rough)
S62, P1, 30.68: +33.1; +31.7, +29.2, +77.0, +142.5 (soft modes, so its free energy is rough)
S67, P1, 30.90: +33.3; +32.0, +29.5, +77.2, +142.8 (its lowest state is S65; soft modes, so its free energy is rough)
S84, P1, 31.00: +34.2; +32.7, +29.9, +77.2, +142.1 (its lowest state is S83; soft modes, so its free energy is rough)
S1, P-1, 29.38: +28.2; +29.8, +34.9, +94.2, +171.0
S2, P1, 29.44: +28.7; +30.2, +35.2, +94.3, +171.0
S3, P-1, 28.19: +29.3; +30.9, +36.0, +95.3, +172.1
S417, P1, 29.95: +42.6; +41.8, +40.4, +89.8, +156.9 (vibrations borrowed from the most alike state; soft modes, so its free energy is rough)
S157, P-1, 29.42: +37.7; +38.7, +42.9, +100.8, +176.2

Would CuBPbBr7 split into other compounds? At each temperature in K, its lowest polymorph, that polymorph's free energy in meV per atom above the products', so that it splits where this is positive, and the reaction:
0 (static): S1, +28.2; CuBPbBr7 → BBr3 + CuBr2 + PbBr2
100: S4, +28.6; CuBPbBr7 → BBr3 + CuBr2 + PbBr2
200: S4, +27.9; CuBPbBr7 → BBr3 + CuBr2 + PbBr2
300: S4, +27.3; CuBPbBr7 → CuBr2 + PbBr2 + BBr3 (gas)
450: S41, +49.4; CuBPbBr7 → CuBr2 + PbBr2 + BBr3 (gas)
600: S41, +75.2; 2 CuBPbBr7 → 2 PbBr2 + 2 CuBr + 2 BBr3 (gas) + Br2 (gas)
750: S41, +108.1; 2 CuBPbBr7 → 2 PbBr2 + 2 CuBr + 2 BBr3 (gas) + Br2 (gas)
900: S41, +140.2; 2 CuBPbBr7 → 2 PbBr2 + 2 CuBr + 2 BBr3 (gas) + Br2 (gas)

In this potential, at 100 and 200 K CuBPbBr7 is unstable, and would split into BBr3, CuBr2 and PbBr2; at 300 and 450 K it is unstable, and would split into CuBr2, PbBr2 and BBr3 gas; at 600, 750 and 900 K it is unstable, and would split into CuBr, PbBr2, BBr3 gas and Br2 gas. The products are the lowest mixture of the competing phases at each temperature, as ordered harmonic solids or ideal gases at 1 bar. There are no liquids, so a temperature at which a gas appears is rough. They form no solid solutions, which flatters a hot crystal. Nothing here says how fast it would split. PbBr2 had over 1% of imaginary modes in a small supercell, which were counted as real, so the products' free energy is rough.

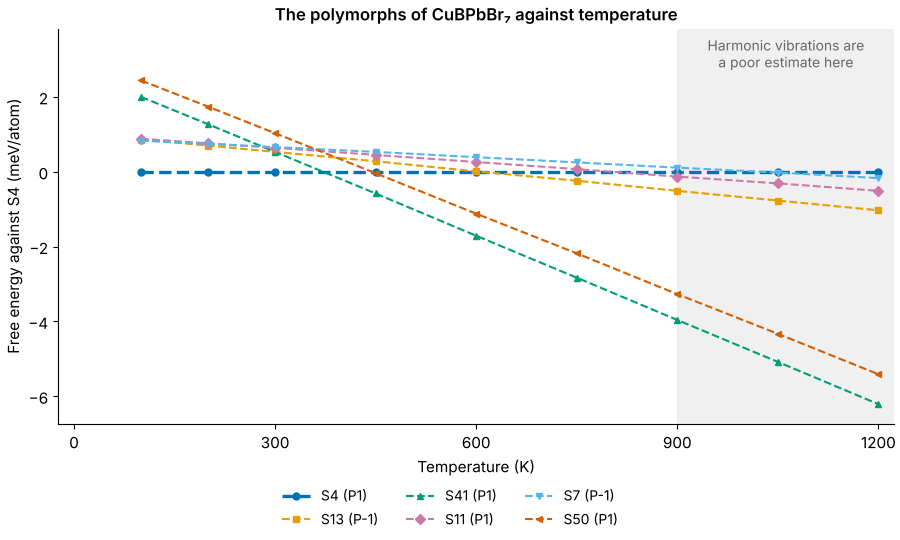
The free energies of the 6 polymorphs that come nearest to the lowest at some temperature up to 900 K, each with harmonic vibrations and any orderings of its own. The lowest is S4 from 100 to 300 K and S41 from 450 to 900 K. The next is S13 at 300 K, 0.5 meV/atom higher, and S50 at 900 K, 0.7 meV/atom higher. Dashed lines are rough: S4, S13, S41, S11, S7 and S50 owe much to soft modes, where the harmonic estimate is poor.

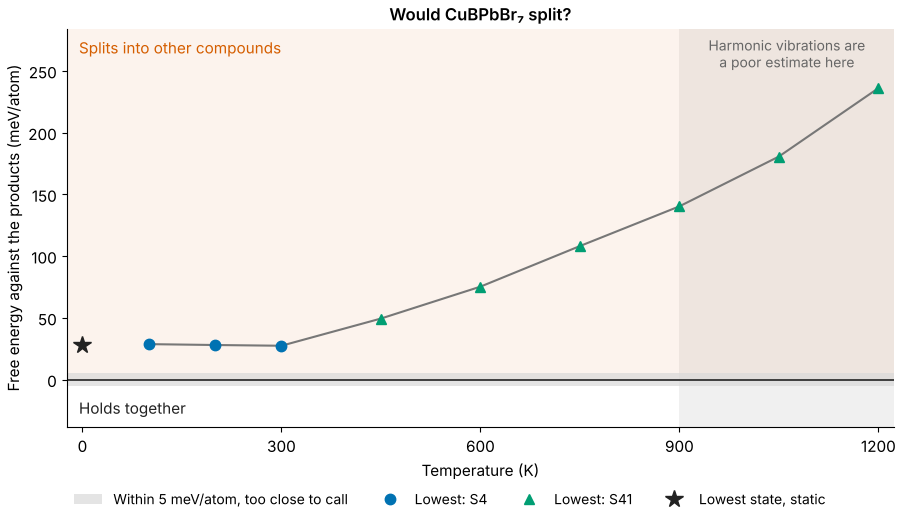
The free energy of the lowest polymorph against the lowest products at each temperature, in the learned potential with harmonic vibrations on both sides. It lies at +27.3 meV/atom at 300 K and +140.2 at 900 K. S4 and S41 owe much to soft modes, where the harmonic estimate is poor. The products are CuBr2, PbBr2 and BBr3 gas at 300 K, and CuBr, PbBr2, BBr3 gas and Br2 gas at 900 K. By 1200 K they are CuBr, BBr3 gas, Br2 gas and PbBr2 gas. They form no solid solutions, and nothing is allowed to melt.
